# The statistical mechanics of Yb5Tl3F24

The nominal charges in Yb5Tl3F24 are Yb +3, Tl +3 and F -1. This works out the orderings within each of its polymorphs, which polymorph is lowest at each temperature, and whether it would split into other compounds. These energies come from a learned interatomic potential, not from DFT, and are for static structures at zero pressure. Heights are in meV per atom above the lowest state that the search found. A structure is given by its space group, its conventional cell in Å and degrees, and one atom of each site, with its Wyckoff position and fractional coordinates. Wave vectors and meshes refer to the primitive cell that was calculated, which isn't always the one printed. An atom's neighbours are those within 1.2 times the distance of its nearest, with each distance scaled by the two atoms' covalent radii, and any within the sum of those radii.

## Exchanges

The energy in eV to exchange two atoms and relax, from the cheapest to the dearest exchange tried:
In S1, in a cell of 64 atoms: Yb with Tl, 0.01 to 0.11.
In S914, in a cell of 64 atoms: Yb with Tl, 0.01 to 0.26.
In S920, in a cell of 64 atoms: Yb with Tl, -0.04 to 0.08.

## Framework F1

Framework F1 was taken from state S1. In its cell of 32 atoms, Yb and Tl share sites, which gives 56 arrangements. With the shared sites taken as alike it has space group Pnma, and 16 symmetry operations map the cell on itself. Symmetry leaves 5 distinct ones, and all were relaxed.

At 300 K, kT = 0.02585 eV. For F1, the 5 largest terms g exp(−ΔE/kT), with ΔE in eV for the cell of 32 atoms above its lowest ordering, and g the number of arrangements that an ordering stands for:
8 × exp(−0.0000/0.02585) = 8
16 × exp(−0.0374/0.02585) = 3.769
16 × exp(−0.0380/0.02585) = 3.686
8 × exp(−0.0288/0.02585) = 2.629
8 × exp(−0.0551/0.02585) = 0.9493
Z = 19.03, so F = −kT ln Z = -0.0762 eV for the cell, or -2.38 meV/atom. The mean ΔE is 0.0215 eV, so S = ln Z + ⟨ΔE⟩/kT = 2.946 + 0.831 = 3.777 k for the cell, against ln 56 = 4.025 k for a random arrangement.

At 900 K, kT = 0.07756 eV. For F1, the 5 largest terms g exp(−ΔE/kT), with ΔE in eV for the cell of 32 atoms above its lowest ordering, and g the number of arrangements that an ordering stands for:
16 × exp(−0.0374/0.07756) = 9.882
16 × exp(−0.0380/0.07756) = 9.808
8 × exp(−0.0000/0.07756) = 8
8 × exp(−0.0288/0.07756) = 5.521
8 × exp(−0.0551/0.07756) = 3.931
Z = 37.14, so F = −kT ln Z = -0.2803 eV for the cell, or -8.76 meV/atom. The mean ΔE is 0.0301 eV, so S = ln Z + ⟨ΔE⟩/kT = 3.615 + 0.388 = 4.003 k for the cell, against ln 56 = 4.025 k for a random arrangement.

The lowest ordering of F1:
Cm; a 9.216, b 13.577, c 7.569, α 90.0, β 127.4, γ 90.0
Yb 2a 0.666 0.500 0.131
Yb 4b 0.535 0.749 0.369
Yb 2a 0.714 0.500 0.637
Yb 2a 0.168 0.500 0.134
Tl 4b 0.575 0.750 0.865
Tl 2a 0.210 0.500 0.637
F 4b 0.968 0.592 0.837
F 4b 0.619 0.594 0.340
F 4b 0.634 0.840 0.669
F 4b 0.278 0.843 0.159
F 4b 0.459 0.750 0.039
F 4b 0.831 0.750 0.527
F 4b 0.279 0.657 0.161
F 4b 0.635 0.656 0.668
F 2a 0.801 0.500 0.974
F 2a 0.422 0.500 0.461
F 4b 0.465 0.591 0.832
F 4b 0.118 0.594 0.344
F 2a 0.304 0.500 0.975
F 2a 0.919 0.500 0.469
Yb has 8 F at 2.14–2.32 Å; Tl has 8 F at 2.14–2.34 Å.
Volume 11.76 Å³/atom. Energy +0.1 meV/atom.

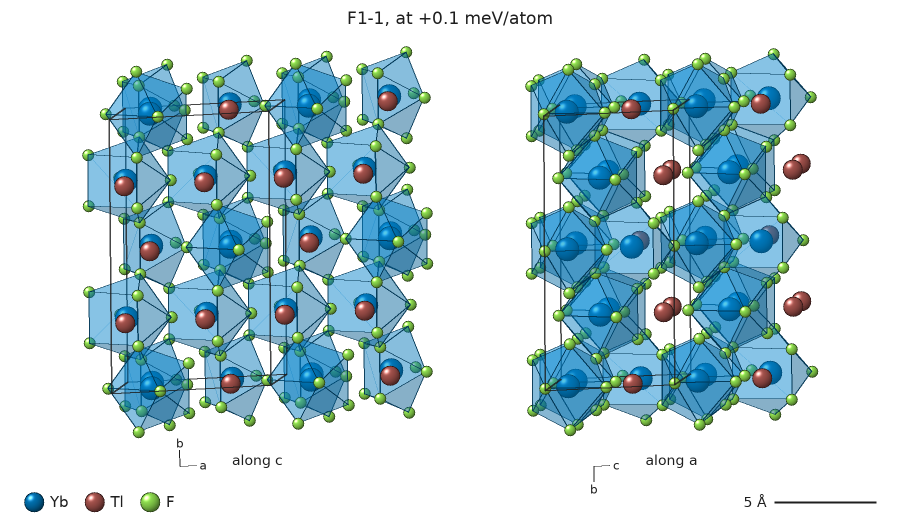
F1-1, at +0.1 meV/atom, seen along c (left) and along a (right), with its conventional cell outlined. Polyhedra are drawn round Yb, and the bonds of Tl are left out.

The special quasirandom structure of F1, relaxed:
P1; a 7.571, b 7.578, c 8.206, α 109.9, β 110.0, γ 105.1
Yb 0.966 0.832 0.747
Yb 0.536 0.664 0.251
Yb 0.081 0.715 0.248
Yb 0.422 0.786 0.750
Yb 0.920 0.288 0.750
Tl 0.463 0.328 0.752
Tl 0.039 0.173 0.248
Tl 0.577 0.209 0.250
F 0.281 0.440 0.570
F 0.129 0.791 0.562
F 0.187 0.524 0.062
F 0.040 0.881 0.063
F 0.464 0.621 0.938
F 0.312 0.973 0.933
F 0.826 0.788 0.249
F 0.962 0.421 0.251
F 0.219 0.062 0.428
F 0.375 0.711 0.437
F 0.676 0.713 0.751
F 0.552 0.082 0.749
F 0.774 0.937 0.560
F 0.625 0.291 0.567
F 0.688 0.024 0.064
F 0.545 0.373 0.069
F 0.961 0.125 0.932
F 0.814 0.479 0.937
F 0.336 0.311 0.250
F 0.448 0.917 0.249
F 0.731 0.561 0.439
F 0.872 0.212 0.436
F 0.170 0.197 0.749
F 0.051 0.581 0.751
Yb has 8 F at 2.13–2.32 Å; Tl has 8 F at 2.11–2.37 Å.
Volume 11.76 Å³/atom. Energy +1.3 meV/atom.

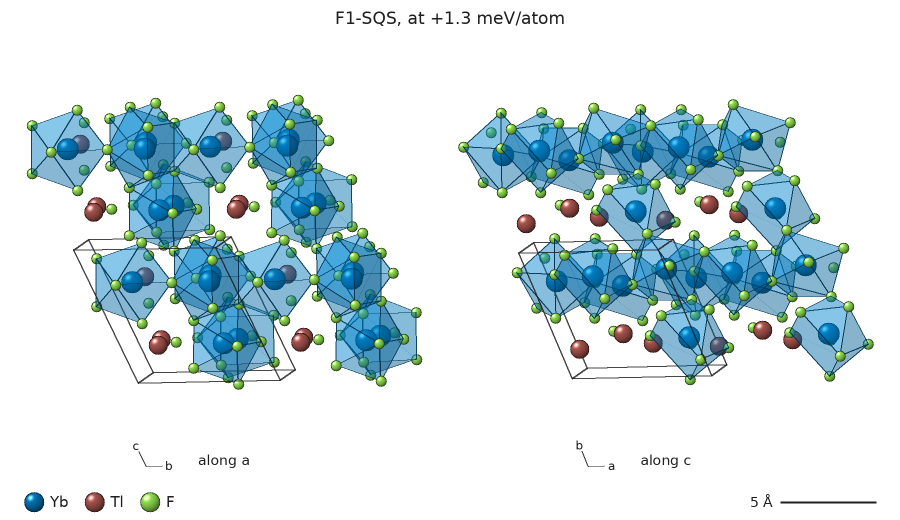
F1-SQS, at +1.3 meV/atom, seen along a (left) and along c (right), with its conventional cell outlined. Polyhedra are drawn round Yb, and the bonds of Tl are left out.

## Framework F2

Framework F2 was taken from state S914. In its cell of 64 atoms, Yb and Tl share sites, which gives 8008 arrangements. With the shared sites taken as alike it has space group Pbca, and 8 symmetry operations map the cell on itself. Symmetry leaves 1050 distinct ones, and all were relaxed.

At 300 K, kT = 0.02585 eV. For F2, the 10 largest terms g exp(−ΔE/kT), with ΔE in eV for the cell of 64 atoms above its lowest ordering, and g the number of arrangements that an ordering stands for:
4 × exp(−0.0000/0.02585) = 4
4 × exp(−0.0015/0.02585) = 3.779
4 × exp(−0.0054/0.02585) = 3.249
4 × exp(−0.0078/0.02585) = 2.957
4 × exp(−0.0088/0.02585) = 2.849
4 × exp(−0.0097/0.02585) = 2.752
4 × exp(−0.0543/0.02585) = 0.4889
8 × exp(−0.1594/0.02585) = 0.01678
8 × exp(−0.1635/0.02585) = 0.01436
8 × exp(−0.1640/0.02585) = 0.01408
The other 1040 orderings add 0.1393.
Z = 20.26, so F = −kT ln Z = -0.0778 eV for the cell, or -1.22 meV/atom. The mean ΔE is 0.0078 eV, so S = ln Z + ⟨ΔE⟩/kT = 3.009 + 0.303 = 3.312 k for the cell, against ln 8008 = 8.988 k for a random arrangement.

At 900 K, kT = 0.07756 eV. For F2, the 10 largest terms g exp(−ΔE/kT), with ΔE in eV for the cell of 64 atoms above its lowest ordering, and g the number of arrangements that an ordering stands for:
4 × exp(−0.0000/0.07756) = 4
4 × exp(−0.0015/0.07756) = 3.925
4 × exp(−0.0054/0.07756) = 3.732
4 × exp(−0.0078/0.07756) = 3.617
4 × exp(−0.0088/0.07756) = 3.572
4 × exp(−0.0097/0.07756) = 3.531
4 × exp(−0.0543/0.07756) = 1.985
8 × exp(−0.1594/0.07756) = 1.024
8 × exp(−0.1635/0.07756) = 0.9722
8 × exp(−0.1640/0.07756) = 0.9658
The other 1040 orderings add 39.53.
Z = 66.85, so F = −kT ln Z = -0.3259 eV for the cell, or -5.09 meV/atom. The mean ΔE is 0.1783 eV, so S = ln Z + ⟨ΔE⟩/kT = 4.202 + 2.300 = 6.502 k for the cell, against ln 8008 = 8.988 k for a random arrangement.

For F2 against temperature: the mean energy and the free energy of the arrangements (meV/atom above the lowest state, without vibrations), their entropy and heat capacity (k per atom), the lowest ordering's share, and the Warren–Cowley parameters of nearest shared sites (Yb-Tl), which are negative where unlike neighbours are commoner than by chance. Where the atoms' sizes differ much, that shell can miss the longer bonds, and since the parameters are normalised by the overall composition they can then pass their usual bounds. An ordering's symmetry copies count as arrangements here. A random arrangement's entropy is 0.140 k per atom.
100 K: E +23.1, F +22.7, S 0.048, C 0.003, lowest 29%, α -0.33
200 K: E +23.2, F +22.3, S 0.050, C 0.002, lowest 22%, α -0.33
300 K: E +23.2, F +21.9, S 0.052, C 0.009, lowest 20%, α -0.32
450 K: E +23.5, F +21.1, S 0.060, C 0.036, lowest 17%, α -0.31
600 K: E +24.1, F +20.3, S 0.074, C 0.062, lowest 13%, α -0.28
750 K: E +25.0, F +19.2, S 0.089, C 0.069, lowest 8.8%, α -0.25
900 K: E +25.9, F +18.0, S 0.102, C 0.063, lowest 6.0%, α -0.22
1050 K: E +26.6, F +16.6, S 0.111, C 0.053, lowest 4.1%, α -0.20
1200 K: E +27.2, F +15.1, S 0.117, C 0.044, lowest 2.9%, α -0.18
1500 K: E +28.2, F +12.0, S 0.125, C 0.030, lowest 1.7%, α -0.15
1800 K: E +28.8, F +8.7, S 0.130, C 0.021, lowest 1.1%, α -0.13

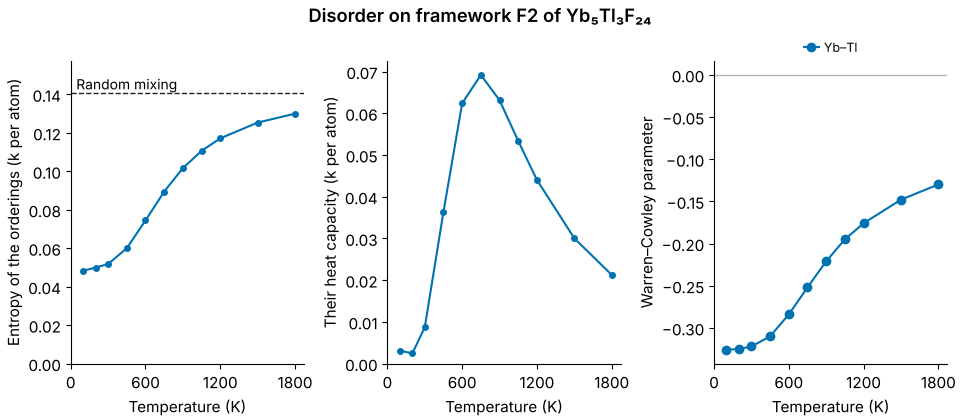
The orderings of framework F2 in equilibrium, without vibrations. Their entropy is 0.052 k per atom at 300 K and 0.102 at 900 K, against 0.140 for random mixing. A negative Warren–Cowley parameter means that unlike neighbours are commoner than by chance.

The lowest ordering of F2:
P21; a 7.584, b 10.103, c 10.715, α 90.0, β 90.0, γ 90.0
Yb 2a 0.042 0.488 0.784
Yb 2a 0.180 0.235 0.010
Yb 2a 0.320 0.265 0.511
Yb 2a 0.320 0.736 0.011
Yb 2a 0.180 0.766 0.509
Tl 2a 0.538 0.486 0.216
Tl 2a 0.539 0.515 0.716
Tl 2a 0.038 0.513 0.285
F 2a 0.429 0.870 0.439
F 2a 0.375 0.624 0.835
F 2a 0.584 0.650 0.332
F 2a 0.569 0.826 0.915
F 2a 0.074 0.369 0.441
F 2a 0.116 0.128 0.837
F 2a 0.926 0.132 0.059
F 2a 0.887 0.372 0.663
F 2a 0.616 0.872 0.662
F 2a 0.573 0.630 0.059
F 2a 0.071 0.832 0.083
F 2a 0.087 0.650 0.663
F 2a 0.258 0.102 0.390
F 2a 0.242 0.396 0.893
F 2a 0.759 0.101 0.611
F 2a 0.741 0.399 0.110
F 2a 0.569 0.170 0.420
F 2a 0.584 0.352 0.834
F 2a 0.777 0.578 0.846
F 2a 0.730 0.921 0.343
F 2a 0.928 0.670 0.418
F 2a 0.916 0.850 0.833
F 2a 0.725 0.078 0.847
F 2a 0.774 0.423 0.347
Yb has 7 or 8 F at 2.11–2.36 Å; Tl has 7 F at 2.10–2.38 Å.
Volume 12.83 Å³/atom. Energy +23.1 meV/atom.

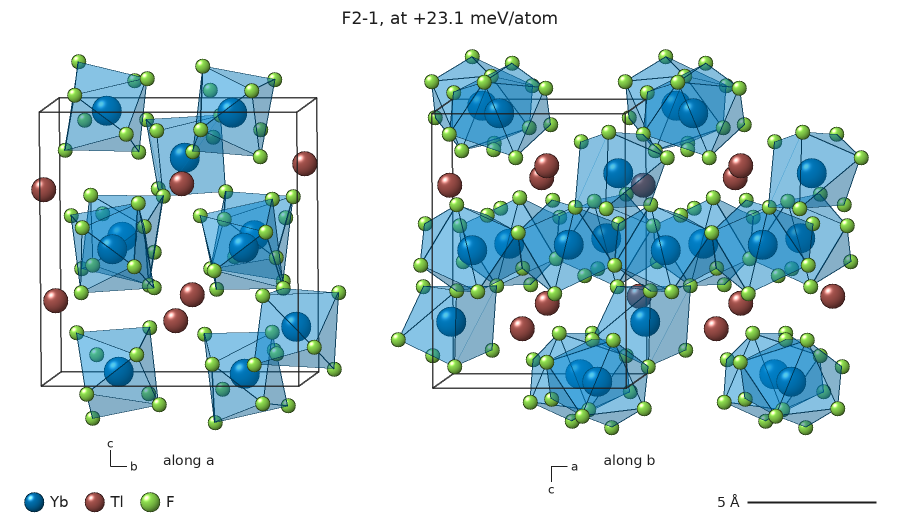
F2-1, at +23.1 meV/atom, seen along a (left) and along b (right), with its conventional cell outlined. Polyhedra are drawn round Yb, and the bonds of Tl are left out.

The special quasirandom structure of F2, relaxed:
P1; a 7.594, b 10.065, c 10.701, α 89.9, β 90.0, γ 89.9
Yb 0.542 0.013 0.784
Yb 0.541 0.987 0.283
Yb 0.957 0.489 0.285
Yb 0.041 0.986 0.716
Yb 0.040 0.013 0.217
Yb 0.819 0.766 0.010
Yb 0.684 0.735 0.511
Yb 0.183 0.266 0.991
Yb 0.684 0.267 0.010
Yb 0.817 0.234 0.511
Tl 0.463 0.515 0.216
Tl 0.459 0.486 0.715
Tl 0.960 0.513 0.783
Tl 0.316 0.233 0.489
Tl 0.185 0.732 0.488
Tl 0.317 0.766 0.989
F 0.568 0.129 0.442
F 0.618 0.375 0.838
F 0.433 0.625 0.556
F 0.376 0.873 0.161
F 0.415 0.348 0.331
F 0.431 0.171 0.915
F 0.576 0.669 0.086
F 0.583 0.850 0.663
F 0.932 0.628 0.445
F 0.873 0.876 0.837
F 0.116 0.376 0.161
F 0.065 0.125 0.557
F 0.068 0.876 0.056
F 0.126 0.625 0.665
F 0.875 0.126 0.337
F 0.930 0.370 0.940
F 0.371 0.122 0.662
F 0.431 0.373 0.060
F 0.568 0.872 0.943
F 0.632 0.623 0.334
F 0.932 0.170 0.085
F 0.919 0.348 0.667
F 0.070 0.674 0.915
F 0.088 0.846 0.334
F 0.745 0.897 0.390
F 0.761 0.601 0.892
F 0.245 0.107 0.114
F 0.255 0.396 0.605
F 0.243 0.891 0.606
F 0.257 0.604 0.109
F 0.743 0.105 0.892
F 0.757 0.397 0.394
F 0.437 0.826 0.412
F 0.420 0.653 0.832
F 0.589 0.151 0.164
F 0.573 0.327 0.590
F 0.228 0.423 0.844
F 0.271 0.075 0.347
F 0.729 0.577 0.655
F 0.771 0.923 0.156
F 0.068 0.328 0.414
F 0.089 0.148 0.838
F 0.918 0.653 0.164
F 0.925 0.831 0.590
F 0.273 0.921 0.842
F 0.226 0.576 0.346
F 0.734 0.422 0.157
F 0.770 0.077 0.658
Yb has 7 or 8 F at 2.10–2.38 Å; Tl has 7 or 8 F at 2.09–2.46 Å.
Volume 12.78 Å³/atom. Energy +33.0 meV/atom.

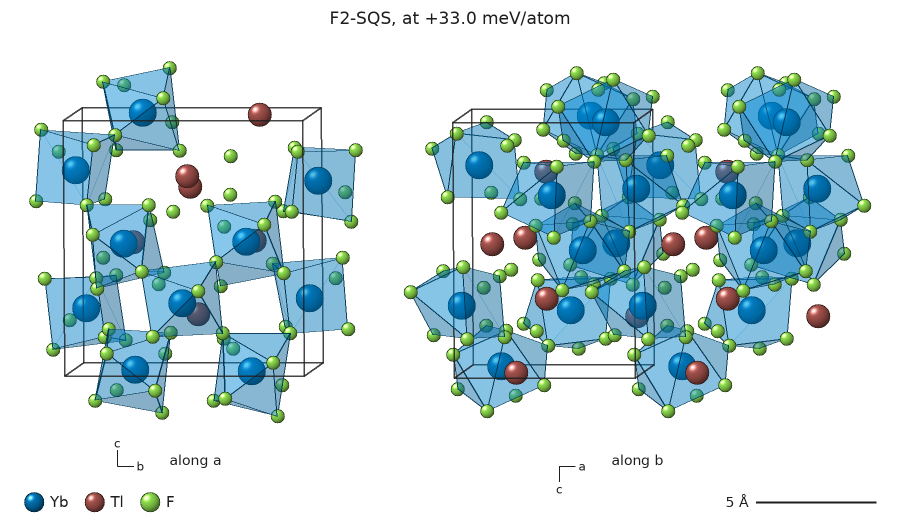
F2-SQS, at +33.0 meV/atom, seen along a (left) and along b (right), with its conventional cell outlined. Polyhedra are drawn round Yb, and the bonds of Tl are left out.

## Framework F3

Framework F3 was taken from state S920. In its cell of 64 atoms, Yb and Tl share sites, which gives 8008 arrangements. With the shared sites taken as alike it has space group P21/c, and 8 symmetry operations map the cell on itself. Symmetry leaves 1022 distinct ones, and all were relaxed.

At 300 K, kT = 0.02585 eV. For F3, the 10 largest terms g exp(−ΔE/kT), with ΔE in eV for the cell of 64 atoms above its lowest ordering, and g the number of arrangements that an ordering stands for:
4 × exp(−0.0000/0.02585) = 4
8 × exp(−0.0179/0.02585) = 4
8 × exp(−0.0239/0.02585) = 3.169
4 × exp(−0.0090/0.02585) = 2.828
4 × exp(−0.0100/0.02585) = 2.712
8 × exp(−0.0297/0.02585) = 2.536
8 × exp(−0.0308/0.02585) = 2.426
8 × exp(−0.0344/0.02585) = 2.112
8 × exp(−0.0349/0.02585) = 2.076
4 × exp(−0.0222/0.02585) = 1.694
The other 1012 orderings add 102.9.
Z = 130.5, so F = −kT ln Z = -0.1259 eV for the cell, or -1.97 meV/atom. The mean ΔE is 0.0705 eV, so S = ln Z + ⟨ΔE⟩/kT = 4.871 + 2.726 = 7.598 k for the cell, against ln 8008 = 8.988 k for a random arrangement.

At 900 K, kT = 0.07756 eV. For F3, the 10 largest terms g exp(−ΔE/kT), with ΔE in eV for the cell of 64 atoms above its lowest ordering, and g the number of arrangements that an ordering stands for:
8 × exp(−0.0179/0.07756) = 6.35
8 × exp(−0.0239/0.07756) = 5.876
8 × exp(−0.0297/0.07756) = 5.455
8 × exp(−0.0308/0.07756) = 5.375
8 × exp(−0.0344/0.07756) = 5.132
8 × exp(−0.0349/0.07756) = 5.102
8 × exp(−0.0446/0.07756) = 4.501
8 × exp(−0.0462/0.07756) = 4.409
8 × exp(−0.0478/0.07756) = 4.319
8 × exp(−0.0503/0.07756) = 4.182
The other 1012 orderings add 1368.
Z = 1419, so F = −kT ln Z = -0.5629 eV for the cell, or -8.79 meV/atom. The mean ΔE is 0.1177 eV, so S = ln Z + ⟨ΔE⟩/kT = 7.257 + 1.518 = 8.775 k for the cell, against ln 8008 = 8.988 k for a random arrangement.

For F3 against temperature: the mean energy and the free energy of the arrangements (meV/atom above the lowest state, without vibrations), their entropy and heat capacity (k per atom), the lowest ordering's share, and the Warren–Cowley parameters of nearest shared sites (Yb-Tl), which are negative where unlike neighbours are commoner than by chance. Where the atoms' sizes differ much, that shell can miss the longer bonds, and since the parameters are normalised by the overall composition they can then pass their usual bounds. An ordering's symmetry copies count as arrangements here. A random arrangement's entropy is 0.140 k per atom.
100 K: E +22.6, F +22.1, S 0.059, C 0.047, lowest 39%, α -0.35
200 K: E +23.1, F +21.4, S 0.100, C 0.057, lowest 9.3%, α -0.31
300 K: E +23.5, F +20.4, S 0.119, C 0.035, lowest 3.1%, α -0.25
450 K: E +23.8, F +18.8, S 0.129, C 0.019, lowest 1.1%, α -0.20
600 K: E +24.0, F +17.1, S 0.134, C 0.012, lowest 0.6%, α -0.17
750 K: E +24.2, F +15.4, S 0.136, C 0.008, lowest 0.4%, α -0.15
900 K: E +24.2, F +13.6, S 0.137, C 0.006, lowest 0.3%, α -0.14
1050 K: E +24.3, F +11.8, S 0.138, C 0.005, lowest 0.2%, α -0.13
1200 K: E +24.4, F +10.1, S 0.138, C 0.004, lowest 0.2%, α -0.12
1500 K: E +24.4, F +6.5, S 0.139, C 0.002, lowest 0.1%, α -0.11
1800 K: E +24.5, F +2.9, S 0.140, C 0.002, lowest 0.1%, α -0.10

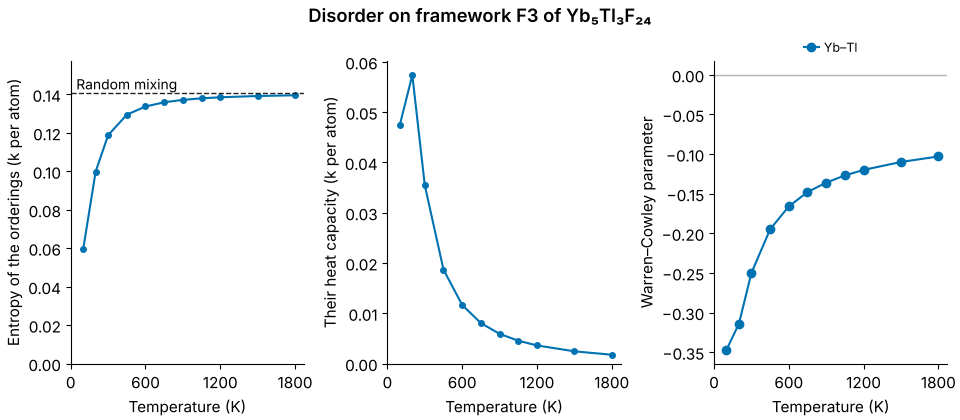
The orderings of framework F3 in equilibrium, without vibrations. Their entropy is 0.119 k per atom at 300 K and 0.137 at 900 K, against 0.140 for random mixing. A negative Warren–Cowley parameter means that unlike neighbours are commoner than by chance.

The lowest ordering of F3:
P1; a 4.846, b 5.905, c 13.816, α 100.2, β 90.3, γ 90.3
Yb 0.978 0.799 0.875
Yb 0.968 0.586 0.375
Yb 0.043 0.416 0.625
Yb 0.009 0.205 0.123
Yb 0.471 0.917 0.624
Tl 0.433 0.707 0.125
Tl 0.553 0.301 0.872
Tl 0.542 0.085 0.377
F 0.138 0.544 0.217
F 0.355 0.253 0.712
F 0.320 0.042 0.206
F 0.159 0.758 0.714
F 0.655 0.759 0.290
F 0.862 0.457 0.783
F 0.844 0.246 0.284
F 0.668 0.959 0.786
F 0.223 0.907 0.022
F 0.169 0.672 0.529
F 0.846 0.328 0.469
F 0.758 0.098 0.973
F 0.669 0.828 0.471
F 0.762 0.582 0.967
F 0.230 0.421 0.031
F 0.343 0.174 0.532
F 0.150 0.912 0.373
F 0.353 0.615 0.864
F 0.368 0.410 0.371
F 0.182 0.118 0.869
F 0.806 0.886 0.129
F 0.649 0.590 0.627
F 0.643 0.399 0.137
F 0.866 0.089 0.627
Yb has 8 F at 2.11–2.40 Å; Tl has 7 F at 2.09–2.48 Å (uncounted ones from 2.56).
Volume 12.16 Å³/atom. Energy +22.4 meV/atom.

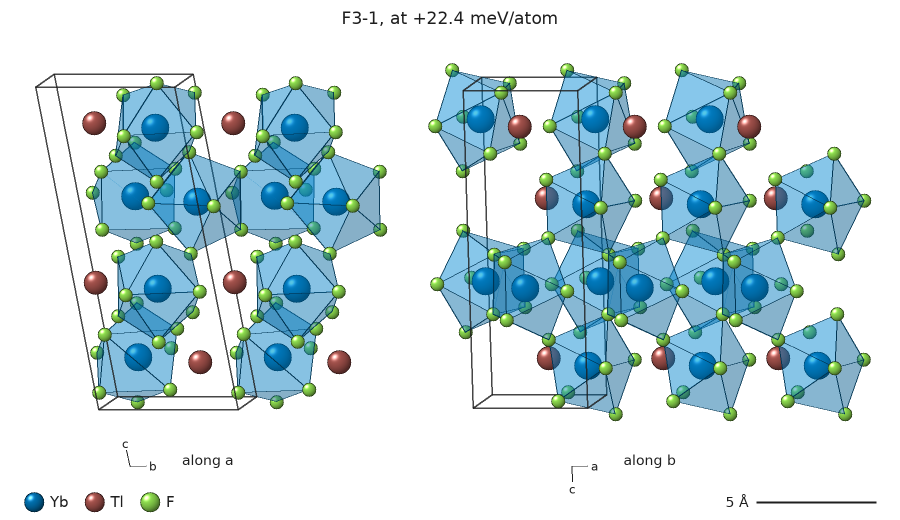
F3-1, at +22.4 meV/atom, seen along a (left) and along b (right), with its conventional cell outlined. Polyhedra are drawn round Yb, and the bonds of Tl are left out.

The special quasirandom structure of F3, relaxed:
P1; a 7.635, b 7.644, c 13.732, α 82.4, β 82.5, γ 78.6
Yb 0.616 0.588 0.875
Yb 0.272 0.312 0.625
Yb 0.384 0.412 0.123
Yb 0.809 0.273 0.625
Yb 0.081 0.618 0.874
Yb 0.115 0.084 0.875
Yb 0.224 0.189 0.374
Yb 0.772 0.810 0.626
Yb 0.307 0.775 0.626
Yb 0.412 0.878 0.122
Tl 0.723 0.694 0.376
Tl 0.920 0.374 0.121
Tl 0.187 0.726 0.375
Tl 0.876 0.912 0.121
Tl 0.579 0.123 0.875
Tl 0.686 0.231 0.376
F 0.151 0.303 0.212
F 0.195 0.549 0.715
F 0.308 0.646 0.207
F 0.048 0.196 0.714
F 0.795 0.452 0.290
F 0.846 0.698 0.786
F 0.948 0.798 0.290
F 0.694 0.350 0.788
F 0.929 0.168 0.020
F 0.082 0.246 0.529
F 0.912 0.753 0.472
F 0.078 0.828 0.972
F 0.751 0.418 0.473
F 0.829 0.579 0.971
F 0.167 0.424 0.024
F 0.245 0.582 0.532
F 0.969 0.120 0.370
F 0.025 0.363 0.863
F 0.117 0.476 0.371
F 0.360 0.528 0.866
F 0.643 0.470 0.133
F 0.883 0.525 0.629
F 0.973 0.631 0.137
F 0.025 0.886 0.627
F 0.647 0.806 0.210
F 0.697 0.048 0.712
F 0.805 0.148 0.205
F 0.545 0.698 0.715
F 0.295 0.947 0.285
F 0.346 0.198 0.788
F 0.449 0.304 0.284
F 0.192 0.850 0.786
F 0.432 0.664 0.022
F 0.577 0.750 0.532
F 0.413 0.257 0.469
F 0.572 0.328 0.975
F 0.250 0.917 0.468
F 0.329 0.072 0.977
F 0.669 0.919 0.026
F 0.745 0.082 0.531
F 0.475 0.616 0.371
F 0.521 0.869 0.864
F 0.604 0.984 0.370
F 0.857 0.025 0.866
F 0.129 0.967 0.135
F 0.382 0.028 0.628
F 0.467 0.133 0.136
F 0.525 0.385 0.630
Yb has 8 F at 2.09–2.46 Å; Tl has 8 F at 2.09–2.52 Å.
Volume 12.10 Å³/atom. Energy +25.5 meV/atom.

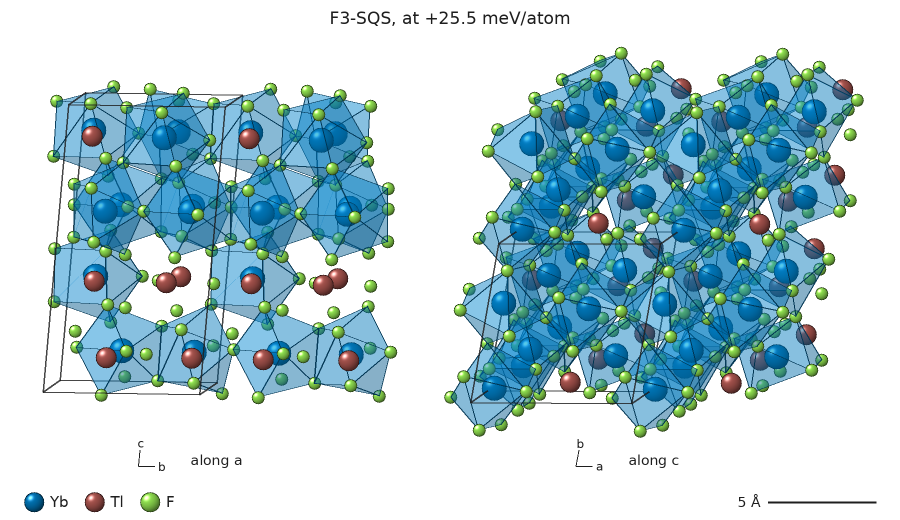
F3-SQS, at +25.5 meV/atom, seen along a (left) and along c (right), with its conventional cell outlined. Polyhedra are drawn round Yb, and the bonds of Tl are left out.

## Competing phases

50 phases of these elements were relaxed in the same potential. They are known or predicted structures, some with an element swapped. The lowest mixture of them with the composition Yb5Tl3F24, by shares of the atoms, with formation energies in eV per atom:
0.6250 of YbF3 (Pnma), -4.2250
0.3750 of TlF3 (Pnma), -1.8480
The mixture's formation energy is -3.3336 and that of the lowest state of Yb5Tl3F24 is -3.3384 eV per atom, so the crystal lies 4.8 meV/atom below the mixture at 0 K, without zero-point energy. At 0 K in this potential, Yb5Tl3F24 is stable against decomposition into YbF3 and TlF3. A competing phase that the list lacks would raise that height.

Other phases, with the space group that each started in, its formation energy in eV per atom and its height in meV per atom above that mixture's plane, which isn't unique, as the mixture has fewer phases than elements:
Tl2F5 (P63mc) -1.860, 0
TlF2 (C2/c) -1.849, +27
TlF2 (P21/c) -1.842, +34
TlF3 (R-3c) -1.814, +34
YbF3 (P-3m1) -4.172, +53
TlF3 (Cmcm) -1.794, +54
Tl3F5 (Pnma) -1.825, +65
Tl2F5 (C2/c) -1.733, +127
Tl3F8 (Pm-3m) -1.714, +141
Tl2F3 (C2/m) -1.744, +155
Tl3F4 (R-3m) -1.705, +204
TlF (Pbcm) -1.681, +252
TlF (Aem2) -1.675, +257
TlF (P4/nmm) -1.675, +257
TlF (Fm-3m) -1.616, +317
Yb4F15 (R-3c) -3.319, +517
YbF4 (C2/c) -3.127, +606
TlF5 (Cm) -1.144, +676
YbF2 (Fm-3m) -3.965, +1080
YbF2 (Pnma) -3.931, +1115
YbF2 (P42/mnm) -3.918, +1128
F2 (Cmce) 0.000, +1764
F2 (C2/c) 0.000, +1764
F2 (C2/m) 0.000, +1764
Tl (P63/mmc) 0.000, +2101
Tl (Im-3m) 0.000, +2101
Tl (Fm-3m) 0.002, +2103
Tl (P63/mmc) 0.003, +2104
YbTl3 (Pm-3m) -0.317, +4160
YbTl3 (P63/mmc) -0.302, +4176
YbTl2 (P6/mmm) -0.313, +4957
Yb3Tl5 (Cmcm) -0.409, +5258
YbTl (Pm-3m) -0.507, +6348
Yb5Tl3 (P63/mcm) -0.386, +7657
Yb5Tl3 (I4/mcm) -0.378, +7665
Yb2Tl (Pnma) -0.387, +8052
Yb2Tl (P63/mmc) -0.366, +8073
Yb8Tl3 (R-3c) -0.310, +8706
Yb8Tl3 (P-1) -0.308, +8707
Yb3Tl (P63/mmc) -0.253, +8979
Yb3Tl (Pm-3m) -0.229, +9003
Yb3Tl (I4/mmm) -0.196, +9036
Yb (P63/mmc) 0.000, +11609
Yb (Fm-3m) 0.007, +11616
Yb (Im-3m) 0.010, +11619

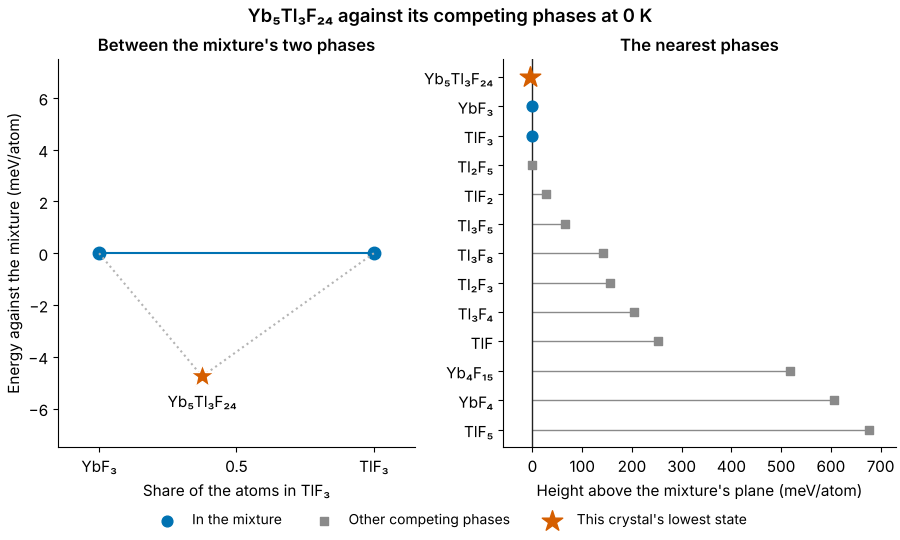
At 0 K the lowest state of Yb5Tl3F24 lies 4.8 meV/atom below the lowest mixture of the competing phases that were tried, which by shares of the atoms is 62% YbF3 and 37% TlF3. On the right, the lowest form of each nearby phase is set against a plane through the mixture's energies. With fewer phases than elements that plane isn't unique, so the other phases' heights depend on its choice.

## The polymorphs against temperature

A polymorph is one ordered structure, or one framework with all its orderings, and states of nearly the same structure count as one. Its free energy is its static energy, with the free energy of its own orderings if it has any, plus harmonic vibrations, which for a framework are interpolated between those of up to three orderings. The symmetry copies of a framework's lowest ordering don't count as entropy in it. Polymorphs don't mix: at each temperature the crystal takes the one of lowest free energy. The harmonic estimate flatters floppy frameworks, above all when hot, and knows nothing of melting. Orderings are worked out for only a few frameworks at most, so any other polymorph has no entropy of mixing, and its free energy is an upper bound.

The polymorphs in order of free energy at 300 K, with the space group (at a tolerance of its own, so it can differ from the other tables') and the volume in Å³/atom of the lowest state, and the energy in meV per atom above the products: static, and then the free energy at 100, 300, 600 and 900 K:
F1, Cm, 11.76: -4.6; -4.7, -6.4, -9.6, -12.8 (orderings of one framework)
F2, P21, 12.83: +18.3; +16.6, +13.6, +8.3, +1.9 (orderings of one framework)
F3, P1, 12.16: +17.6; +16.8, +13.8, +8.2, +2.4 (orderings of one framework)
S922, Cm, 12.57: +20.4; +20.3, +19.9, +19.3, +18.7 (vibrations borrowed from the most alike state)
S921, Pm, 11.44: +20.0; +20.4, +21.1, +20.9, +20.3 (vibrations borrowed from the most alike state)
S1015, P1, 13.02: +22.4; +22.3, +21.8, +21.1, +20.4 (its lowest state is S1013; vibrations borrowed from the most alike state)
S948, Pc, 12.83: +21.5; +21.8, +22.2, +22.8, +23.4 (vibrations borrowed from the most alike state)
S1080, P1, 12.44: +29.1; +29.0, +28.7, +28.2, +27.8 (vibrations borrowed from the most alike state)
S1069, P1, 13.68: +28.1; +28.5, +29.0, +29.8, +30.6 (vibrations borrowed from the most alike state)
S1087, P1, 13.63: +29.8; +30.0, +30.3, +30.8, +31.3 (vibrations borrowed from the most alike state)
S1131, P1, 12.56: +34.1; +34.4, +34.8, +35.4, +36.1 (vibrations borrowed from the most alike state)

Would Yb5Tl3F24 split into other compounds? At each temperature in K, its lowest polymorph, that polymorph's free energy in meV per atom above the products', so that it splits where this is positive, and the reaction:
0 (static): S1, -4.8; Yb5Tl3F24 → 5 YbF3 + 3 TlF3
100: F1, -4.7; Yb5Tl3F24 → 5 YbF3 + 3 TlF3
200: F1, -5.4; Yb5Tl3F24 → 5 YbF3 + 3 TlF3
300: F1, -6.4; Yb5Tl3F24 → 5 YbF3 + 3 TlF3
450: F1, -8.0; Yb5Tl3F24 → 5 YbF3 + 3 TlF3
600: F1, -9.6; Yb5Tl3F24 → 5 YbF3 + 3 TlF3
750: F1, -11.2; Yb5Tl3F24 → 5 YbF3 + 3 TlF3
900: F1, -12.8; Yb5Tl3F24 → 5 YbF3 + 3 TlF3

In this potential, at 100 K Yb5Tl3F24 is within 5 meV/atom of TlF3 and YbF3, which is taken as too close to call; at 200, 300, 450, 600, 750 and 900 K it would not split into TlF3 and YbF3. The products are the lowest mixture of the competing phases at each temperature, as ordered harmonic solids or ideal gases at 1 bar. There are no liquids, so a temperature at which a gas appears is rough. They form no solid solutions, which flatters a hot crystal. Nothing here says how fast it would split.

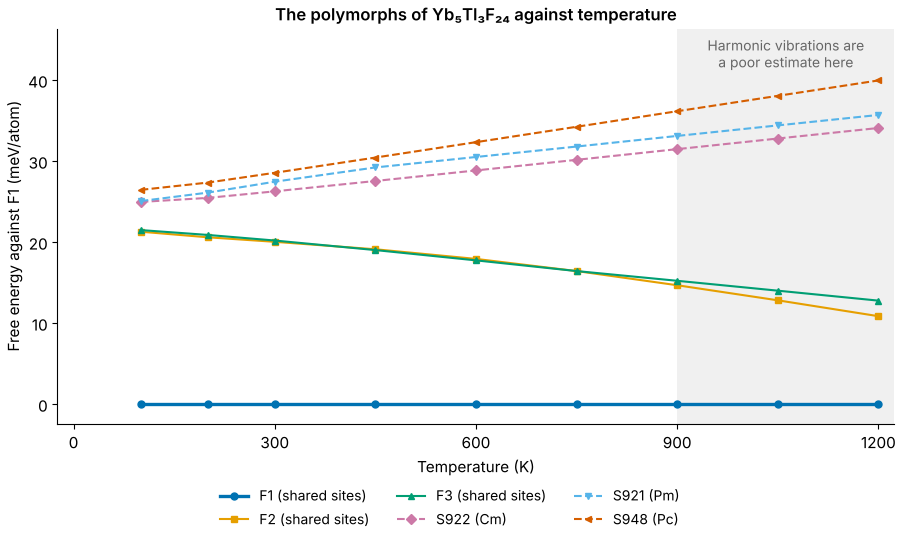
The free energies of the 6 polymorphs that come nearest to the lowest at some temperature up to 900 K, each with harmonic vibrations and any orderings of its own. The lowest is F1 from 100 to 900 K. The next is F2 at 300 K, 20.0 meV/atom higher, and F2 at 900 K, 14.7 meV/atom higher. Dashed lines are rough: S922, S921 and S948 have a like state's vibrations.

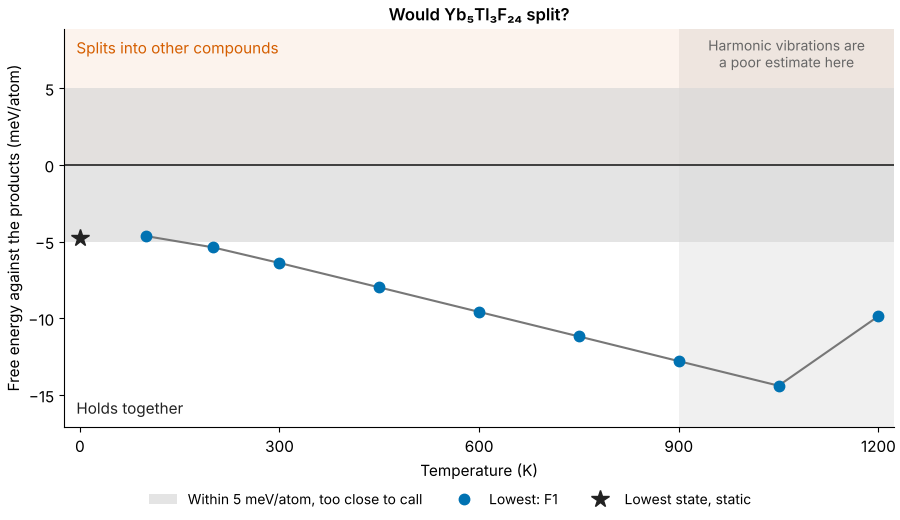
The free energy of the lowest polymorph against the lowest products at each temperature, in the learned potential with harmonic vibrations on both sides. It lies at -6.4 meV/atom at 300 K and -12.8 at 900 K. The products are TlF3 and YbF3 at 300 K, and the same at 900 K. By 1200 K they are YbF3 and TlF3 gas. They form no solid solutions, and nothing is allowed to melt.
